# The orderings of ThMn3Re2 on framework F3

ThMn3Re2 is treated as an alloy, with no charges. This lists ways in which its elements can be arranged on one framework, each relaxed, atoms and cell together. These energies come from the open learned potential PET-OMat (pet-omat-s v1.0.0), an open potential that learned PBE, not from DFT, and are for static structures at zero pressure.

Framework F3 was taken from state S14. In its cell of 36 atoms, Mn and Re share sites, which gives 86493225 arrangements. With the shared sites taken as alike it has space group Cm, and 2 symmetry operations map the cell on itself. 352 distinct ones were relaxed. A lattice cluster expansion proposed most of them, by importance sampling, but every energy is the potential's own. In 2 the atoms left the framework as they relaxed.

The mean cell, in Å and degrees: a 4.758, b 8.511, c 15.124, α 81.8, β 81.0, γ 90.1
Its other atoms, in fractional coordinates:
Th 0.337 0.365 0.309
Th 0.742 0.341 0.503
Th 0.823 0.669 0.336
Th 0.812 0.046 0.358
Th 0.240 0.686 0.504
Th 0.205 0.052 0.574
The shared sites:
1 0.337 0.872 0.306
2 0.644 0.194 0.694
3 0.435 0.412 0.114
4 0.524 0.456 0.937
5 0.359 0.418 0.775
6 0.110 0.163 0.768
7 0.043 0.284 0.907
8 0.850 0.418 0.775
9 0.675 0.545 0.629
10 0.901 0.243 0.183
11 0.714 0.173 0.045
12 0.977 0.435 0.035
13 0.391 0.091 0.198
14 0.221 0.172 0.045
15 0.551 0.135 0.880
16 0.178 0.384 0.632
17 0.921 0.908 0.138
18 0.020 0.957 0.942
19 0.862 0.922 0.768
20 0.599 0.663 0.781
21 0.536 0.814 0.909
22 0.352 0.921 0.768
23 0.679 0.841 0.625
24 0.394 0.700 0.191
25 0.215 0.683 0.042
26 0.459 0.930 0.057
27 0.902 0.540 0.183
28 0.727 0.684 0.042
29 0.053 0.644 0.878
30 0.142 0.682 0.699

Each line gives the elements on the shared sites in that order, the space group before relaxing if it isn't P1, the number of arrangements that symmetry makes the same as this one, the relaxed volume in Å³/atom, and the energy in meV per atom above the lowest state of ThMn3Re2 that the search found. These are the 100 lowest of the 352, in no order.

Mn Mn Mn Re Mn Mn Mn Mn Re Re Mn Mn Re Mn Re Re Mn Re Mn Mn Mn Mn Re Re Mn Mn Re Mn Re Re, Cm, ×1, 16.00, +33.2
Mn Re Re Re Mn Mn Mn Mn Mn Mn Mn Mn Re Mn Re Re Re Re Mn Mn Mn Mn Re Re Mn Mn Re Mn Re Mn, Cm, ×1, 15.92, +21.0
Mn Re Re Re Mn Mn Mn Mn Mn Re Mn Mn Re Mn Re Re Mn Re Mn Mn Mn Mn Re Re Mn Mn Re Mn Re Mn, Cm, ×1, 15.96, +26.2
Re Re Re Re Mn Mn Mn Mn Mn Re Mn Mn Re Mn Re Re Re Re Mn Mn Mn Mn Mn Mn Mn Mn Mn Mn Re Re, Cm, ×1, 16.08, +21.3
Mn Re Mn Re Mn Mn Mn Mn Mn Re Mn Mn Mn Mn Re Re Re Re Mn Mn Mn Mn Re Re Mn Mn Re Mn Re Re, Cm, ×1, 15.92, +22.9
Mn Re Mn Re Mn Mn Mn Mn Mn Re Mn Mn Re Mn Re Mn Re Re Mn Mn Re Mn Re Re Mn Mn Mn Mn Re Re, Cm, ×1, 15.93, +26.3
Re Re Re Re Mn Mn Mn Mn Mn Re Mn Mn Re Mn Re Mn Re Re Mn Mn Mn Mn Mn Re Mn Mn Mn Mn Re Re, Cm, ×1, 16.04, +16.0
Re Re Re Re Mn Mn Mn Mn Mn Mn Mn Mn Re Mn Re Re Mn Re Mn Mn Mn Mn Mn Re Mn Mn Re Mn Re Re, Cm, ×1, 16.15, +27.1
Re Re Mn Re Mn Mn Mn Mn Re Re Mn Mn Re Mn Re Re Re Re Mn Mn Mn Mn Mn Mn Mn Mn Mn Mn Re Re, Cm, ×1, 16.08, +26.2
Mn Re Re Re Mn Mn Mn Mn Re Re Mn Mn Mn Mn Re Mn Re Re Mn Mn Mn Mn Re Re Mn Mn Mn Mn Re Re, Cm, ×1, 15.89, +21.1
Mn Re Re Re Mn Mn Mn Mn Re Mn Mn Mn Re Mn Re Re Re Re Mn Mn Mn Mn Mn Re Mn Mn Mn Mn Re Re, Cm, ×1, 16.01, +17.2
Mn Mn Re Re Mn Mn Mn Mn Mn Mn Mn Mn Re Mn Re Re Re Re Mn Mn Mn Mn Re Re Mn Mn Re Mn Re Re, Cm, ×1, 15.91, +21.8
Mn Re Re Re Mn Mn Mn Mn Mn Mn Mn Mn Re Mn Re Mn Re Re Mn Mn Mn Re Mn Re Mn Mn Re Mn Re Re, ×2, 16.06, +34.3
Mn Re Re Re Mn Mn Mn Mn Re Re Mn Mn Re Mn Re Re Mn Re Mn Mn Mn Mn Mn Re Mn Mn Mn Mn Re Re, Cm, ×1, 16.07, +20.2
Mn Mn Re Re Mn Mn Mn Mn Mn Re Mn Mn Re Mn Re Re Re Re Mn Mn Mn Mn Re Mn Mn Mn Re Mn Re Re, Cm, ×1, 15.94, +28.9
Mn Re Mn Re Mn Mn Mn Mn Mn Re Mn Mn Re Mn Re Re Re Re Mn Mn Mn Mn Mn Re Mn Mn Re Mn Re Re, Cm, ×1, 16.06, +14.5
Mn Re Re Re Mn Mn Re Mn Mn Re Mn Mn Re Mn Re Re Mn Re Mn Mn Mn Mn Re Mn Mn Mn Re Mn Re Mn, Cm, ×1, 15.97, +31.1
Re Re Re Re Mn Mn Mn Mn Mn Re Mn Mn Mn Mn Re Re Re Re Mn Mn Mn Mn Re Mn Mn Mn Mn Mn Re Re, Cm, ×1, 15.91, +27.7
Mn Re Re Re Mn Mn Mn Mn Mn Re Mn Mn Re Mn Re Mn Re Re Mn Mn Mn Mn Re Re Mn Mn Re Mn Re Mn, Cm, ×1, 15.89, +20.9
Mn Re Re Re Mn Mn Mn Mn Mn Re Mn Mn Re Mn Re Re Re Re Mn Mn Mn Mn Re Re Mn Mn Mn Mn Re Mn, Cm, ×1, 15.85, +16.5
Mn Re Re Re Mn Mn Mn Mn Mn Re Mn Mn Re Mn Re Re Re Re Mn Mn Mn Mn Re Mn Mn Mn Re Mn Re Mn, Cm, ×1, 15.92, +29.5
Re Re Re Re Mn Mn Mn Mn Mn Re Mn Mn Mn Mn Re Mn Re Re Mn Mn Mn Mn Re Re Mn Mn Mn Mn Re Re, Cm, ×1, 15.96, +22.2
Mn Re Re Re Mn Mn Mn Mn Mn Re Mn Mn Re Mn Re Re Re Re Mn Mn Mn Mn Mn Re Mn Mn Re Mn Mn Re, Cm, ×1, 16.12, +28.7
Mn Re Re Mn Mn Mn Mn Mn Mn Re Mn Mn Re Mn Re Re Re Re Mn Mn Mn Mn Re Re Mn Mn Mn Mn Re Re, Cm, ×1, 15.91, +22.9
Re Re Re Re Mn Mn Mn Mn Mn Mn Mn Mn Re Mn Re Mn Re Re Mn Mn Mn Mn Mn Re Mn Mn Re Mn Re Re, Cm, ×1, 16.08, +21.4
Mn Mn Re Re Mn Mn Mn Mn Mn Re Mn Mn Re Mn Re Mn Re Re Mn Mn Mn Mn Re Re Mn Mn Re Mn Re Re, Cm, ×1, 15.94, +20.8
Mn Re Re Re Mn Mn Mn Mn Re Re Mn Mn Re Mn Re Mn Re Re Mn Mn Mn Mn Mn Re Mn Mn Mn Mn Re Re, Cm, ×1, 15.97, +11.6
Mn Mn Re Re Mn Mn Mn Mn Mn Re Mn Mn Re Mn Re Re Re Re Mn Mn Mn Mn Re Re Mn Mn Mn Mn Re Re, Cm, ×1, 15.88, +15.9
Mn Re Re Re Mn Mn Mn Mn Re Re Mn Mn Mn Mn Re Re Mn Re Mn Mn Mn Mn Re Re Mn Mn Mn Mn Re Re, Cm, ×1, 16.01, +33.3
Mn Re Re Re Mn Mn Mn Mn Re Mn Mn Mn Mn Mn Re Mn Re Re Mn Mn Mn Mn Re Re Mn Mn Re Mn Re Re, Cm, ×1, 15.94, +27.5
Mn Re Re Re Mn Mn Mn Mn Mn Re Mn Mn Re Mn Re Re Re Re Mn Mn Mn Mn Re Re Mn Mn Mn Mn Mn Re, Cm, ×1, 15.92, +24.0
Mn Re Re Re Mn Mn Mn Mn Mn Re Mn Mn Re Mn Re Re Mn Re Mn Mn Re Mn Re Mn Mn Mn Re Mn Re Mn, Cm, ×1, 15.97, +29.7
Re Re Re Re Mn Mn Mn Mn Mn Re Mn Mn Mn Mn Re Mn Re Re Mn Mn Mn Mn Mn Re Mn Mn Re Mn Re Re, Cm, ×1, 16.11, +27.7
Mn Re Mn Re Mn Mn Mn Mn Mn Re Mn Mn Re Mn Re Re Re Re Mn Mn Mn Mn Re Mn Mn Mn Re Mn Re Re, Cm, ×1, 15.93, +23.1
Re Re Re Re Mn Mn Mn Mn Re Re Mn Mn Mn Mn Re Mn Re Re Mn Mn Mn Mn Re Re Mn Mn Mn Mn Re Mn, Cm, ×1, 15.95, +31.8
Mn Re Mn Re Mn Mn Mn Mn Mn Re Mn Mn Re Mn Re Mn Re Re Mn Mn Mn Mn Re Re Mn Mn Re Mn Re Re, Cm, ×1, 15.92, +14.1
Mn Re Mn Re Mn Mn Mn Mn Mn Re Mn Mn Re Mn Re Re Re Re Mn Mn Mn Mn Re Re Mn Mn Mn Mn Re Re, Cm, ×1, 15.87, +10.3
Re Re Re Re Mn Mn Mn Mn Mn Re Mn Mn Mn Mn Re Re Re Re Mn Mn Mn Mn Mn Mn Mn Mn Re Mn Re Re, Cm, ×1, 16.10, +34.3
Mn Mn Re Re Mn Mn Mn Mn Re Re Mn Mn Re Mn Re Mn Re Re Mn Mn Mn Mn Re Re Mn Mn Re Mn Re Mn, Cm, ×1, 15.90, +30.3
Re Re Re Re Mn Mn Mn Mn Mn Mn Mn Mn Re Mn Re Mn Re Re Mn Mn Mn Mn Re Mn Mn Mn Re Mn Re Re, Cm, ×1, 16.00, +29.1
Mn Re Re Re Mn Mn Mn Mn Mn Mn Mn Mn Re Mn Re Re Re Re Mn Mn Mn Mn Re Re Mn Mn Re Mn Mn Re, Cm, ×1, 15.97, +28.9
Mn Re Re Re Mn Mn Mn Mn Re Mn Mn Mn Re Mn Re Mn Re Re Mn Mn Mn Mn Re Re Mn Mn Mn Mn Re Re, Cm, ×1, 15.88, +18.1
Mn Re Re Re Mn Mn Mn Mn Re Re Mn Mn Re Mn Re Mn Mn Re Mn Mn Mn Mn Re Re Mn Mn Mn Mn Re Re, Cm, ×1, 15.94, +20.4
Mn Re Re Re Mn Mn Mn Mn Re Re Mn Mn Mn Mn Re Re Re Re Mn Mn Mn Mn Mn Re Mn Mn Mn Mn Re Re, Cm, ×1, 16.02, +20.8
Mn Re Mn Re Mn Mn Mn Mn Mn Re Mn Mn Re Mn Re Mn Re Re Re Mn Mn Mn Re Re Mn Mn Mn Mn Re Re, ×2, 15.93, +29.1
Mn Re Mn Re Mn Mn Mn Mn Mn Re Mn Mn Re Mn Re Re Mn Re Mn Mn Mn Mn Re Re Mn Mn Re Mn Re Re, Cm, ×1, 15.96, +20.5
Mn Re Mn Re Mn Mn Mn Mn Mn Mn Mn Mn Re Mn Re Re Re Re Mn Mn Mn Mn Re Re Mn Mn Re Mn Re Re, Cm, ×1, 15.91, +15.4
Mn Re Re Re Mn Mn Mn Mn Re Re Mn Mn Re Mn Re Mn Re Re Mn Mn Mn Mn Re Re Mn Mn Mn Mn Re Mn, Cm, ×1, 15.87, +19.1
Mn Mn Mn Re Mn Mn Mn Mn Mn Re Mn Mn Re Mn Re Re Re Re Mn Mn Mn Mn Re Re Mn Mn Re Mn Re Re, Cm, ×1, 15.93, +20.3
Mn Re Mn Re Mn Mn Mn Mn Re Re Mn Mn Re Mn Re Re Re Re Mn Mn Mn Mn Mn Re Mn Mn Mn Mn Re Re, Cm, ×1, 16.01, +14.3
Mn Re Mn Re Mn Mn Mn Mn Re Re Mn Mn Re Mn Re Mn Re Re Mn Mn Mn Mn Mn Re Mn Mn Re Mn Re Re, Cm, ×1, 16.02, +15.9
Mn Re Re Re Re Mn Mn Mn Mn Re Mn Mn Re Mn Re Mn Mn Re Mn Mn Mn Mn Re Mn Mn Mn Re Mn Re Re, ×2, 15.95, +34.2
Mn Re Re Re Mn Mn Mn Mn Mn Re Mn Mn Re Mn Re Re Re Re Mn Mn Mn Mn Mn Mn Mn Mn Re Mn Re Re, Cm, ×1, 16.09, +22.7
Re Re Re Re Mn Mn Mn Mn Mn Re Mn Mn Re Mn Re Mn Mn Re Mn Mn Mn Mn Re Re Mn Mn Re Mn Re Mn, Cm, ×1, 16.04, +30.4
Mn Re Re Re Mn Mn Mn Mn Mn Mn Mn Mn Re Mn Re Mn Re Re Mn Mn Re Mn Re Re Mn Mn Mn Mn Re Re, Cm, ×1, 15.93, +29.7
Mn Re Re Re Mn Mn Mn Mn Mn Re Mn Mn Mn Mn Re Re Mn Re Mn Mn Mn Mn Re Re Mn Mn Re Mn Re Re, Cm, ×1, 16.01, +31.0
Mn Re Re Re Mn Mn Mn Mn Mn Re Mn Mn Re Mn Re Re Re Re Mn Mn Mn Mn Mn Re Mn Mn Mn Mn Re Re, Cm, ×1, 16.01, +10.2
Mn Re Mn Re Mn Mn Mn Mn Re Re Mn Mn Re Mn Mn Re Re Re Mn Mn Mn Mn Mn Re Mn Mn Re Mn Re Re, Cm, ×1, 16.11, +31.5
Mn Re Re Re Mn Mn Mn Mn Mn Re Mn Mn Re Mn Re Mn Re Re Mn Mn Mn Mn Mn Re Mn Mn Re Mn Re Re, Cm, ×1, 16.06, +15.0
Mn Re Mn Re Mn Mn Mn Mn Re Re Mn Mn Re Mn Re Re Re Re Mn Mn Mn Mn Mn Mn Mn Mn Re Mn Re Re, Cm, ×1, 16.08, +26.7
Re Re Re Re Mn Mn Mn Mn Re Re Mn Mn Re Mn Re Mn Re Re Mn Mn Mn Mn Mn Mn Mn Mn Mn Mn Re Re, Cm, ×1, 16.05, +23.4
Mn Re Mn Re Mn Mn Mn Mn Re Re Mn Mn Mn Mn Re Re Re Re Mn Mn Mn Mn Re Re Mn Mn Mn Mn Re Re, Cm, ×1, 15.92, +25.5
Mn Mn Mn Re Mn Mn Mn Mn Mn Re Mn Mn Re Mn Re Re Re Re Re Mn Mn Mn Re Re Mn Mn Mn Mn Re Re, ×2, 15.92, +33.3
Re Re Mn Re Mn Mn Mn Mn Mn Re Mn Mn Re Mn Re Mn Re Re Mn Mn Mn Mn Mn Re Mn Mn Re Mn Re Re, Cm, ×1, 16.10, +18.9
Mn Re Re Re Mn Mn Mn Mn Mn Re Mn Mn Mn Mn Re Re Re Re Mn Mn Mn Mn Re Mn Mn Mn Re Mn Re Re, Cm, ×1, 15.96, +29.8
Re Re Mn Re Mn Mn Mn Mn Mn Re Mn Mn Re Mn Re Re Re Re Mn Mn Mn Mn Mn Re Mn Mn Mn Mn Re Re, Cm, ×1, 16.06, +15.6
Mn Mn Re Re Mn Mn Mn Mn Re Re Mn Mn Re Mn Re Mn Mn Re Mn Mn Mn Mn Re Re Mn Mn Re Mn Re Re, Cm, ×1, 15.98, +29.9
Mn Re Re Re Mn Mn Mn Mn Mn Re Mn Mn Re Mn Re Re Mn Re Mn Mn Mn Mn Mn Re Mn Mn Re Mn Re Re, Cm, ×1, 16.12, +20.0
Mn Re Re Re Mn Mn Mn Mn Mn Mn Mn Mn Re Mn Re Re Re Re Mn Mn Mn Mn Mn Re Mn Mn Re Mn Re Re, Cm, ×1, 16.02, +15.2
Mn Re Re Re Mn Mn Mn Mn Mn Re Mn Re Re Mn Re Mn Mn Re Mn Mn Mn Mn Re Mn Mn Mn Re Mn Re Re, Cm, ×1, 15.97, +33.4
Mn Re Re Re Mn Mn Mn Mn Mn Re Mn Mn Mn Mn Re Re Re Re Mn Mn Mn Mn Re Re Mn Mn Mn Mn Re Re, Cm, ×1, 15.89, +17.2
Re Re Mn Re Mn Mn Mn Mn Re Re Mn Mn Re Mn Re Mn Re Re Mn Mn Mn Mn Re Re Mn Mn Mn Mn Re Mn, Cm, ×1, 15.94, +25.5
Mn Re Re Re Mn Mn Mn Mn Mn Re Mn Mn Re Mn Re Mn Re Re Mn Mn Re Mn Mn Re Mn Mn Mn Mn Re Re, Cm, ×1, 16.02, +27.1
Re Re Mn Re Mn Mn Mn Mn Mn Re Mn Mn Re Mn Re Re Re Re Mn Mn Mn Mn Re Mn Mn Mn Mn Mn Re Re, Cm, ×1, 15.96, +22.6
Mn Re Re Re Mn Mn Mn Mn Mn Re Mn Mn Mn Mn Re Re Re Re Mn Mn Mn Mn Mn Re Mn Mn Re Mn Re Re, Cm, ×1, 16.07, +23.1
Mn Re Re Re Mn Mn Mn Mn Mn Re Mn Mn Re Mn Re Mn Mn Re Mn Mn Mn Mn Re Re Mn Mn Re Mn Re Re, Cm, ×1, 15.98, +19.7
Mn Re Re Re Mn Mn Mn Mn Mn Re Mn Mn Re Mn Re Re Mn Re Mn Mn Mn Mn Re Re Mn Mn Mn Mn Re Re, Cm, ×1, 15.94, +16.5
Mn Re Re Re Mn Mn Mn Mn Mn Mn Mn Mn Re Mn Re Mn Re Re Mn Mn Mn Mn Re Re Mn Mn Re Mn Re Re, Cm, ×1, 15.89, +15.5
Mn Re Re Re Mn Mn Mn Mn Mn Mn Mn Mn Re Mn Re Re Re Re Mn Mn Mn Mn Re Re Mn Mn Mn Mn Re Re, Cm, ×1, 15.89, +13.9
Mn Re Re Re Mn Mn Mn Mn Re Mn Mn Mn Re Mn Re Re Re Re Mn Mn Mn Mn Re Re Mn Mn Mn Mn Mn Re, Cm, ×1, 15.98, +34.6
Mn Re Mn Re Mn Mn Mn Mn Re Mn Mn Mn Re Mn Re Mn Re Re Mn Mn Mn Mn Re Re Mn Mn Re Mn Re Re, Cm, ×1, 15.91, +20.2
Mn Re Re Re Mn Mn Mn Mn Mn Mn Mn Mn Re Mn Mn Re Re Re Mn Mn Mn Mn Re Re Mn Mn Re Mn Re Re, Cm, ×1, 15.96, +28.4
Mn Re Re Re Mn Mn Mn Mn Mn Mn Mn Mn Re Mn Re Re Re Re Mn Mn Mn Mn Re Mn Mn Mn Re Mn Re Re, Cm, ×1, 15.94, +23.4
Mn Re Re Re Mn Mn Mn Mn Mn Re Mn Mn Re Mn Re Re Mn Re Mn Mn Mn Mn Re Mn Mn Mn Re Mn Re Re, Cm, ×1, 15.93, +7.7
Mn Re Re Re Mn Mn Mn Mn Mn Re Mn Mn Re Mn Re Re Mn Re Mn Mn Mn Mn Mn Mn Re Mn Re Mn Re Re, ×2, 16.02, +34.4
Re Re Mn Re Mn Mn Mn Mn Mn Re Mn Mn Re Mn Re Mn Re Re Mn Mn Mn Mn Re Re Mn Mn Mn Mn Re Re, Cm, ×1, 15.96, +15.8
Re Re Re Re Mn Mn Mn Mn Mn Re Mn Mn Re Mn Re Mn Re Re Mn Mn Mn Mn Mn Re Mn Mn Re Mn Re Mn, Cm, ×1, 16.08, +26.2
Mn Mn Re Re Mn Mn Mn Mn Re Re Mn Mn Re Mn Re Re Re Re Mn Mn Mn Mn Mn Re Mn Mn Mn Mn Re Re, Cm, ×1, 16.00, +19.0
Mn Re Re Re Mn Mn Mn Mn Mn Re Mn Mn Re Mn Re Mn Re Re Mn Mn Mn Mn Re Re Mn Mn Mn Mn Re Re, Cm, ×1, 15.88, +9.7
Mn Re Re Re Mn Mn Mn Mn Mn Mn Mn Mn Re Mn Re Re Mn Re Mn Mn Mn Mn Re Re Mn Mn Re Mn Re Re, Cm, ×1, 15.97, +21.6
Mn Re Re Re Mn Mn Re Mn Mn Re Mn Mn Re Mn Re Mn Mn Re Mn Mn Mn Mn Re Mn Mn Mn Re Mn Re Re, Cm, ×1, 15.96, +25.0
Re Re Mn Re Mn Mn Mn Mn Mn Re Mn Mn Re Mn Re Re Mn Re Mn Mn Mn Mn Re Mn Mn Mn Re Mn Re Re, Cm, ×1, 16.16, +13.9
Mn Re Re Re Mn Mn Mn Mn Re Re Mn Mn Re Mn Re Mn Re Re Mn Mn Mn Mn Re Re Mn Mn Mn Mn Mn Re, Cm, ×1, 15.92, +28.0
Mn Re Re Re Mn Mn Mn Mn Re Re Mn Mn Re Mn Re Re Re Re Mn Mn Mn Mn Mn Re Mn Mn Mn Mn Re Mn, Cm, ×1, 16.00, +18.7
Mn Re Re Re Mn Mn Mn Mn Mn Re Mn Mn Re Mn Mn Re Re Re Mn Mn Mn Mn Re Re Mn Mn Mn Mn Re Re, Cm, ×1, 15.92, +23.2
Mn Re Mn Re Mn Mn Mn Mn Re Re Mn Mn Re Mn Re Mn Re Re Mn Mn Mn Mn Re Re Mn Mn Mn Mn Re Re, Cm, ×1, 15.88, +14.4
Mn Re Re Re Mn Mn Mn Mn Mn Re Mn Mn Re Mn Re Mn Mn Re Re Mn Mn Mn Re Mn Mn Mn Re Mn Re Re, ×2, 15.97, +26.2
Re Re Mn Re Mn Mn Mn Mn Mn Mn Mn Mn Re Mn Re Re Re Re Mn Mn Mn Mn Re Re Mn Mn Mn Mn Re Re, Cm, ×1, 15.98, +20.9
Mn Re Re Re Mn Mn Mn Mn Mn Re Mn Mn Re Mn Re Re Re Re Mn Mn Mn Mn Re Mn Mn Mn Mn Mn Re Re, Cm, ×1, 15.89, +16.4
Mn Re Re Re Mn Mn Mn Mn Mn Re Mn Mn Re Mn Re Mn Re Re Mn Mn Mn Mn Re Mn Mn Mn Re Mn Re Re, Cm, ×1, 15.94, +22.5

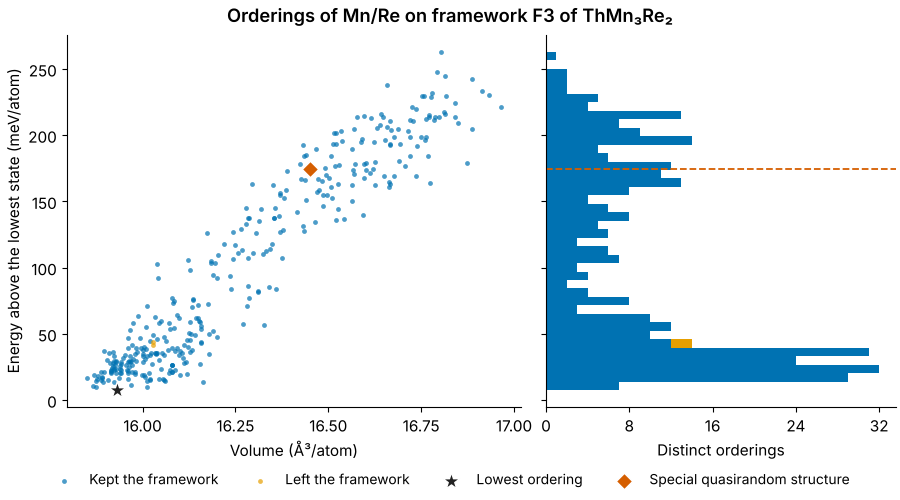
A sample of 352 orderings of Mn/Re in the 36-atom cell of framework F3, weighted towards low energies, lies from +7.7 to +263.1 meV/atom once relaxed. The special quasirandom structure lies at +174.2. In 2 the atoms left the framework.
